# Photoelasticity: Na2Li3In2Cu3Ag2Sn4S2O12, polymorph F1

The nominal charges in Na2Li3In2Cu3Ag2Sn4S2O12 are Na +1, Li +1, In +1, Cu +1, Ag +1, Sn +4, S -2 and O -2.

The state of this polymorph that was run is F1-1.

The modes are from r²SCAN+rVV10, and the response to a field from r²SCAN, in our DFT code.

A strain changes the refractive indices. The photoelastic tensor p is the slope of the inverse of ε∞ against the strain.

The relaxed cell was strained in each of the six ways, in both senses, with the atoms held at their fractional places. The stress in GPa, positive in tension, and the forces in eV/Å are from r²SCAN+rVV10 on a mesh of 7×5×5 k-points. ε∞ is from r²SCAN on a mesh of 5×3×3. That was only the starting mesh: at a gap of 0.69 eV our DFT code was left to choose the final one, which needn't settle ε∞ itself, and a finer start needn't end on a finer mesh. Shears are engineering strains, and tensors are listed as xx, yy, zz, yz, xz and xy. Our DFT code returned:

```
strain xx +1%
stress 2.1968 0.7088 0.7905 -0.0641 -0.0136 0.0335
ε∞ 9.255853 4.813817 5.229262 -0.051540 -0.243470 -0.135000
Li1 -0.01909 0.00277 0.00213
Li2 0.00192 -0.00609 0.00812
Li3 -0.02690 0.01744 0.01277
O1 0.10687 0.07300 0.04347
O2 -0.03796 0.04171 0.02029
O3 0.04025 0.05148 -0.01011
O4 -0.00670 -0.05633 -0.02150
O5 0.06042 -0.03655 -0.01983
O6 -0.09273 -0.11253 -0.01932
O7 0.06937 0.06856 0.07047
O8 -0.04452 0.04035 0.00887
O9 0.09661 0.10322 0.01614
O10 -0.03428 -0.05143 -0.02639
O11 -0.11453 -0.00104 0.00345
O12 -0.03277 -0.04586 -0.04788
Na1 0.01180 0.00696 -0.00687
Na2 0.00189 0.00148 -0.00286
S1 -0.01250 -0.02280 0.05066
S2 -0.03660 0.05503 -0.06776
Cu1 -0.02692 0.02655 0.01122
Cu2 0.03546 -0.02626 -0.00869
Cu3 -0.00843 -0.03520 0.01423
Ag1 0.02707 0.05422 0.00353
Ag2 -0.02625 0.00059 0.03186
In1 0.03950 -0.05021 -0.03567
In2 0.12609 -0.10028 -0.02252
Sn1 0.00208 -0.03669 0.12539
Sn2 -0.01733 0.05722 -0.08717
Sn3 -0.03054 -0.04107 0.09054
Sn4 -0.05150 0.02178 -0.13654

strain xx -1%
stress -2.3532 -0.7621 -0.8395 0.0601 -0.0043 -0.0573
ε∞ 8.997833 4.767197 5.195407 -0.058860 -0.179301 -0.133311
Li1 0.02409 -0.00208 -0.00123
Li2 -0.00742 0.00869 -0.00613
Li3 0.03263 -0.02061 -0.01429
O1 -0.11814 -0.08361 -0.05015
O2 0.03358 -0.04528 -0.02058
O3 -0.04817 -0.05643 0.00970
O4 0.01767 0.06190 0.02516
O5 -0.05764 0.03415 0.01695
O6 0.10209 0.11669 0.02149
O7 -0.08090 -0.07289 -0.07265
O8 0.03925 -0.03772 -0.00831
O9 -0.11253 -0.11162 -0.01960
O10 0.04411 0.05647 0.02876
O11 0.13615 -0.00795 -0.00430
O12 0.04076 0.05046 0.04996
Na1 -0.01429 -0.00667 0.00684
Na2 -0.00125 -0.00210 0.00295
S1 0.01258 0.02437 -0.05301
S2 0.04685 -0.05498 0.06665
Cu1 0.02963 -0.02654 -0.01432
Cu2 -0.03924 0.02922 0.01097
Cu3 0.00548 0.03257 -0.01528
Ag1 -0.02878 -0.05329 -0.00413
Ag2 0.02484 -0.00235 -0.03384
In1 -0.04377 0.05321 0.04229
In2 -0.14634 0.10997 0.02565
Sn1 0.00304 0.04179 -0.13213
Sn2 0.01478 -0.05905 0.09329
Sn3 0.03344 0.04318 -0.09844
Sn4 0.05755 -0.01946 0.14775

strain yy +1%
stress 0.7113 2.0944 0.7694 0.0275 -0.0053 -0.0834
ε∞ 9.129932 4.829346 5.223347 -0.046314 -0.218808 -0.128177
Li1 -0.00552 0.00918 -0.00569
Li2 -0.00687 -0.01377 -0.00821
Li3 0.00326 0.03233 -0.00268
O1 0.04800 -0.05127 0.01992
O2 -0.05162 0.00460 -0.03140
O3 0.02357 0.10149 -0.07625
O4 -0.03411 -0.07155 -0.00597
O5 0.05185 -0.10413 0.01453
O6 0.00221 -0.17853 0.03655
O7 0.04472 0.07541 0.03997
O8 -0.07623 0.14455 -0.03327
O9 -0.00233 0.18525 -0.03813
O10 0.00492 -0.06449 -0.00675
O11 0.02816 -0.12838 0.02465
O12 -0.01492 0.02480 -0.01993
Na1 0.00533 -0.04642 -0.01816
Na2 0.00487 0.05940 0.02659
S1 0.01694 -0.17740 -0.00018
S2 -0.02361 0.06316 -0.04905
Cu1 -0.00039 -0.02837 -0.01678
Cu2 0.02128 0.05103 0.00921
Cu3 0.01024 0.02679 -0.00315
Ag1 -0.01767 0.04685 -0.01659
Ag2 -0.00040 -0.01918 0.02199
In1 -0.00354 0.07439 0.06888
In2 -0.03460 0.05742 0.05144
Sn1 0.02984 0.02447 -0.02650
Sn2 -0.02383 -0.01292 -0.00299
Sn3 0.01638 -0.06951 -0.01197
Sn4 -0.01599 -0.01519 0.05997

strain yy -1%
stress -0.7594 -2.2425 -0.8157 -0.0254 -0.0109 0.0973
ε∞ 9.120280 4.751292 5.200950 -0.063220 -0.202471 -0.140260
Li1 0.00487 -0.00762 0.00717
Li2 0.00608 0.01292 0.00935
Li3 -0.00388 -0.03400 0.00202
O1 -0.04990 0.06594 -0.01962
O2 0.05582 0.00068 0.04016
O3 -0.02311 -0.10199 0.08721
O4 0.03806 0.07173 0.00721
O5 -0.05584 0.10641 -0.02126
O6 -0.00631 0.18111 -0.04129
O7 -0.04825 -0.07380 -0.03796
O8 0.08057 -0.14699 0.03871
O9 0.00440 -0.19436 0.04301
O10 -0.00712 0.07035 0.00478
O11 -0.03056 0.13428 -0.02801
O12 0.01791 -0.03451 0.01527
Na1 -0.00675 0.05087 0.01853
Na2 -0.00495 -0.06493 -0.02711
S1 -0.02250 0.19777 0.00261
S2 0.03104 -0.06336 0.04857
Cu1 0.00136 0.03469 0.01937
Cu2 -0.02473 -0.05706 -0.01226
Cu3 -0.01042 -0.04018 0.00059
Ag1 0.02010 -0.04585 0.01530
Ag2 -0.00404 0.02111 -0.02209
In1 0.00358 -0.08512 -0.07406
In2 0.04074 -0.07593 -0.05642
Sn1 -0.02731 -0.02557 0.02783
Sn2 0.02280 0.01445 0.00153
Sn3 -0.01464 0.07272 0.01180
Sn4 0.01289 0.01628 -0.06091

strain zz +1%
stress 0.7923 0.7676 2.1596 -0.0762 -0.0307 -0.0282
ε∞ 9.218639 4.812802 5.267713 -0.052507 -0.228368 -0.130128
Li1 0.02913 0.01531 0.00716
Li2 -0.00797 -0.01168 0.00070
Li3 0.02277 0.01953 0.01400
O1 -0.02074 0.03872 0.09274
O2 -0.04934 0.03773 0.07265
O3 -0.00522 0.01140 -0.03179
O4 0.06759 -0.03679 0.00186
O5 0.04816 -0.06190 -0.09329
O6 0.00223 -0.05080 0.00541
O7 -0.03918 0.05828 0.16235
O8 -0.07835 0.07547 0.09044
O9 0.00241 0.04163 0.01090
O10 0.00623 0.02661 -0.03671
O11 0.02413 -0.05701 -0.06143
O12 0.01823 -0.03853 -0.12451
Na1 -0.01198 -0.00956 0.00040
Na2 0.00044 -0.00105 -0.01054
S1 -0.00102 -0.03882 0.07865
S2 -0.02024 0.04199 -0.10828
Cu1 0.02209 0.01845 0.04418
Cu2 0.02049 0.00567 -0.04451
Cu3 -0.01334 -0.03181 -0.01655
Ag1 -0.00554 0.00209 -0.01086
Ag2 0.02234 -0.01214 0.04145
In1 -0.01768 -0.01224 0.01685
In2 -0.09760 -0.05878 -0.08593
Sn1 0.00395 0.04723 -0.05118
Sn2 0.04433 -0.03377 0.08992
Sn3 -0.00232 0.02826 -0.10900
Sn4 0.03594 -0.01343 0.05495

strain zz -1%
stress -0.8378 -0.8175 -2.3309 0.0676 0.0390 0.0378
ε∞ 9.036910 4.767713 5.159078 -0.057749 -0.194972 -0.138218
Li1 -0.03267 -0.01424 -0.00734
Li2 0.00802 0.01323 0.00289
Li3 -0.02633 -0.02131 -0.01612
O1 0.02981 -0.04561 -0.10429
O2 0.05614 -0.04588 -0.08554
O3 0.00744 -0.00977 0.03353
O4 -0.07848 0.03782 -0.00517
O5 -0.05521 0.06519 0.10352
O6 -0.00566 0.04892 -0.00738
O7 0.04821 -0.05966 -0.17172
O8 0.08644 -0.08080 -0.10302
O9 -0.00201 -0.04215 -0.01048
O10 -0.00933 -0.03259 0.03560
O11 -0.02832 0.06083 0.07318
O12 -0.02401 0.04165 0.13341
Na1 0.01200 0.01075 -0.00189
Na2 -0.00028 0.00086 0.01342
S1 -0.00354 0.04207 -0.08560
S2 0.02983 -0.04095 0.11179
Cu1 -0.02563 -0.01984 -0.05533
Cu2 -0.02276 -0.00737 0.05351
Cu3 0.01348 0.02819 0.02157
Ag1 0.00736 0.00348 0.01352
Ag2 -0.02894 0.01333 -0.04583
In1 0.02030 0.01372 -0.01420
In2 0.11074 0.06413 0.09836
Sn1 -0.00355 -0.04788 0.06008
Sn2 -0.04863 0.03879 -0.09849
Sn3 0.00552 -0.03250 0.11705
Sn4 -0.04005 0.01760 -0.05898

strain yz +2%
stress -0.1468 0.0076 -0.1872 1.4796 -0.0879 0.0040
ε∞ 9.085509 4.783107 5.182500 -0.031268 -0.209492 -0.143822
Li1 -0.03575 -0.01960 0.02423
Li2 0.01687 -0.00841 -0.02686
Li3 -0.01025 -0.00662 0.02794
O1 0.01778 0.01655 0.09134
O2 0.00911 -0.06587 0.10087
O3 0.05979 -0.16958 0.02274
O4 0.05336 -0.03098 -0.05870
O5 -0.01759 0.05729 -0.15103
O6 -0.09639 0.05872 -0.09777
O7 -0.00191 0.09038 0.12964
O8 0.01941 -0.08184 0.17130
O9 0.10001 -0.05223 0.10264
O10 -0.08954 -0.03973 0.06117
O11 0.00078 0.05270 -0.13179
O12 0.00577 -0.00999 -0.06712
Na1 -0.00387 -0.03259 -0.00865
Na2 -0.01177 0.04356 0.00011
S1 0.01224 -0.00844 -0.07597
S2 -0.00406 -0.08622 0.05067
Cu1 -0.01469 -0.07883 0.02390
Cu2 -0.01700 0.04557 0.05261
Cu3 0.05427 0.02981 -0.02759
Ag1 -0.02766 -0.01674 0.01823
Ag2 -0.00495 0.04888 -0.02015
In1 -0.00633 0.13461 -0.02708
In2 0.04686 0.09322 -0.13525
Sn1 -0.02076 -0.00937 0.08630
Sn2 0.01333 0.02927 -0.09377
Sn3 -0.05827 -0.04914 0.04312
Sn4 0.01113 0.06563 -0.08504

strain yz -2%
stress 0.1022 -0.0976 0.1011 -1.4731 0.0678 0.0145
ε∞ 9.170552 4.799800 5.245619 -0.078479 -0.212865 -0.124551
Li1 0.03251 0.02013 -0.02040
Li2 -0.01553 0.00941 0.02443
Li3 0.00852 0.00408 -0.02494
O1 -0.01562 -0.01984 -0.10144
O2 -0.00232 0.05626 -0.09607
O3 -0.05525 0.17254 -0.01272
O4 -0.05224 0.03426 0.06963
O5 0.01118 -0.04993 0.14678
O6 0.08973 -0.05453 0.09685
O7 -0.00062 -0.08969 -0.13436
O8 -0.00962 0.06900 -0.16668
O9 -0.09641 0.04797 -0.10242
O10 0.08004 0.03276 -0.05680
O11 -0.00730 -0.03924 0.13130
O12 -0.00492 0.00495 0.06975
Na1 0.00366 0.03685 0.00911
Na2 0.01149 -0.04742 -0.00157
S1 -0.01392 0.01074 0.07487
S2 0.00739 0.08437 -0.05076
Cu1 0.01458 0.07871 -0.02493
Cu2 0.01353 -0.05081 -0.04893
Cu3 -0.05351 -0.02645 0.02779
Ag1 0.03202 0.01270 -0.01626
Ag2 0.00153 -0.04540 0.01668
In1 0.00708 -0.13671 0.02425
In2 -0.03723 -0.08621 0.12449
Sn1 0.02156 0.00887 -0.08271
Sn2 -0.01638 -0.02251 0.08355
Sn3 0.06102 0.04642 -0.03758
Sn4 -0.01503 -0.06126 0.07912

strain xz +2%
stress -0.0585 -0.0177 -0.1073 -0.0826 1.4029 -0.0798
ε∞ 8.985125 4.774828 5.200466 -0.052211 -0.147870 -0.141597
Li1 -0.00318 -0.02636 0.05119
Li2 0.01034 0.01682 -0.01770
Li3 0.02384 -0.01109 0.05303
O1 0.09726 0.00012 -0.06296
O2 0.03540 -0.00219 -0.10705
O3 0.00351 0.05765 -0.01620
O4 -0.04894 0.02152 0.14657
O5 -0.02527 0.00020 0.09257
O6 -0.05059 -0.09978 -0.00008
O7 0.13012 0.00045 -0.10698
O8 0.03129 0.00654 -0.14652
O9 0.04289 0.09624 -0.00622
O10 -0.06996 -0.07482 0.02995
O11 0.00256 -0.01144 0.04955
O12 -0.09089 0.02641 0.06189
Na1 -0.01204 -0.00611 -0.01234
Na2 -0.00706 -0.01204 0.00494
S1 0.08321 0.00872 0.00749
S2 -0.08367 -0.00525 -0.04414
Cu1 -0.00981 -0.02123 0.03260
Cu2 0.01236 0.01051 0.01015
Cu3 0.02682 0.04054 0.00458
Ag1 0.01346 -0.03235 -0.00015
Ag2 0.02809 0.01869 0.00022
In1 -0.04955 -0.01619 -0.00895
In2 -0.04792 0.06252 -0.19480
Sn1 0.23761 0.00715 0.08392
Sn2 -0.20494 0.01815 0.03071
Sn3 0.20720 -0.03129 0.00597
Sn4 -0.28226 -0.04207 0.05881

strain xz -2%
stress -0.0392 -0.0284 0.0323 0.0734 -1.3910 0.0839
ε∞ 9.295558 4.805912 5.227742 -0.057909 -0.279084 -0.126165
Li1 -0.00150 0.02688 -0.05120
Li2 -0.00873 -0.01454 0.01996
Li3 -0.03009 0.00832 -0.05536
O1 -0.08926 -0.00713 0.05319
O2 -0.02835 -0.00512 0.09990
O3 -0.00306 -0.06038 0.01514
O4 0.03915 -0.01949 -0.15209
O5 0.01798 0.00276 -0.08835
O6 0.05183 0.10106 0.00129
O7 -0.12129 -0.00376 0.09761
O8 -0.02250 -0.01290 0.14073
O9 -0.04538 -0.09934 0.00332
O10 0.06875 0.07057 -0.02403
O11 -0.00751 0.01480 -0.04492
O12 0.08709 -0.02103 -0.05185
Na1 0.01091 0.00711 0.01310
Na2 0.00789 0.01097 -0.00587
S1 -0.07912 -0.00394 -0.01780
S2 0.08850 0.00478 0.04727
Cu1 0.00885 0.01649 -0.03862
Cu2 -0.01516 -0.00696 -0.00576
Cu3 -0.02876 -0.04121 -0.00626
Ag1 -0.01040 0.03120 -0.00249
Ag2 -0.03574 -0.01795 0.00340
In1 0.04842 0.01704 0.01540
In2 0.05940 -0.05336 0.20583
Sn1 -0.23902 -0.00596 -0.08797
Sn2 0.20342 -0.01570 -0.02339
Sn3 -0.20269 0.03186 -0.01220
Sn4 0.27633 0.04498 -0.04795

strain xy +2%
stress 0.0387 -0.2293 -0.0906 -0.0035 -0.0946 1.3897
ε∞ 9.037957 4.776812 5.199071 -0.059859 -0.212481 -0.068090
Li1 0.00166 -0.00562 -0.02717
Li2 -0.01404 -0.01404 0.02183
Li3 0.03601 0.00193 -0.00936
O1 0.13912 0.08179 0.00617
O2 0.07771 -0.10982 0.00383
O3 0.12644 0.04989 0.05969
O4 -0.12128 -0.06078 0.03841
O5 -0.05895 0.08088 -0.00800
O6 -0.21637 0.01530 -0.09784
O7 0.15790 0.08543 -0.00371
O8 0.08626 -0.14900 0.00909
O9 0.21967 -0.00746 0.09514
O10 -0.11427 0.00856 -0.08697
O11 0.01168 0.05804 0.01014
O12 -0.09353 -0.02050 0.01721
Na1 0.00297 0.01088 0.00095
Na2 0.01665 0.00714 -0.00870
S1 -0.05028 0.05257 0.01721
S2 0.10469 -0.03966 -0.00594
Cu1 0.01919 -0.03321 -0.02656
Cu2 -0.06495 0.03628 -0.00651
Cu3 -0.02821 0.02951 0.04311
Ag1 0.06220 -0.02287 -0.03659
Ag2 0.02908 -0.01820 0.00405
In1 -0.04846 0.00390 -0.00786
In2 -0.21655 -0.05925 0.03750
Sn1 -0.07062 0.00059 0.05024
Sn2 0.11390 0.00070 -0.05434
Sn3 -0.10480 -0.00216 0.03436
Sn4 -0.00291 0.01917 -0.06938

strain xy -2%
stress -0.1431 0.1320 0.0410 0.0071 0.0685 -1.3969
ε∞ 9.227394 4.805175 5.225706 -0.050337 -0.210263 -0.202287
Li1 -0.00139 0.00923 0.03032
Li2 0.01251 0.01528 -0.02108
Li3 -0.03525 -0.00246 0.00985
O1 -0.15084 -0.09464 -0.01361
O2 -0.07137 0.09804 -0.00295
O3 -0.13062 -0.06430 -0.05839
O4 0.13463 0.07254 -0.03193
O5 0.05366 -0.07418 0.00403
O6 0.22109 -0.00051 0.09842
O7 -0.17499 -0.09450 0.00071
O8 -0.08053 0.14179 -0.00659
O9 -0.22504 -0.00952 -0.09514
O10 0.11764 0.00157 0.09264
O11 -0.00685 -0.05350 -0.00992
O12 0.10471 0.03087 -0.01272
Na1 -0.00694 -0.00861 -0.00076
Na2 -0.01555 -0.00999 0.00811
S1 0.05028 -0.05106 -0.01739
S2 -0.08919 0.03164 0.00943
Cu1 -0.01945 0.02577 0.02560
Cu2 0.05404 -0.02906 0.00679
Cu3 0.02764 -0.02589 -0.04206
Ag1 -0.05848 0.01599 0.03506
Ag2 -0.03376 0.02175 -0.00646
In1 0.04498 0.00337 0.00441
In2 0.20891 0.06363 -0.04252
Sn1 0.07340 0.00377 -0.05489
Sn2 -0.11446 -0.00296 0.05765
Sn3 0.10958 0.00732 -0.03918
Sn4 0.00161 -0.02135 0.07260
```

For the strain xx, ε∞ xx has the slope (9.255853 − 8.997833)/0.02 = 12.9010. The slope of the inverse is −ε∞⁻¹ (slope) ε∞⁻¹. Here and for the indices, ε∞ is the unstrained one of the permittivity's run, from a mesh of 7×4×4, whose xx, yy, zz, yz, xz and xy are 9.1684, 4.7880, 5.2093, -0.0549, -0.2116, -0.1345. With the light's pairs xx, yy, zz, yz, xz and xy as rows and the strains as columns, and averaged over the symmetry, p with the atoms held is:

```
-0.151  -0.005  -0.107   0.026   0.090   0.054
-0.102  -0.172  -0.099   0.018   0.034   0.027
-0.058  -0.041  -0.198   0.057   0.020   0.025
-0.015  -0.036  -0.014  -0.046  -0.007   0.007
 0.059   0.015   0.026   0.000  -0.065   0.003
-0.003  -0.017  -0.014   0.011   0.011  -0.074
```

The strain's forces shift the atoms by the inverse of the force constants times those forces, and the Raman tensors turn the shifts into a further change of ε∞, 4π/V times their product. That adds:

```
 0.152   0.085   0.091   0.008  -0.028   0.004
 0.137   0.199   0.121  -0.012  -0.024  -0.003
 0.153   0.150   0.170  -0.035   0.006   0.000
 0.016  -0.036   0.003   0.039   0.004  -0.009
-0.014  -0.007   0.000  -0.017   0.014   0.004
-0.002   0.016   0.005  -0.002  -0.011   0.010
```

So the whole tensor is:

```
 0.001   0.080  -0.016   0.033   0.062   0.058
 0.035   0.027   0.022   0.006   0.010   0.024
 0.095   0.109  -0.028   0.023   0.026   0.025
 0.001  -0.073  -0.010  -0.007  -0.002  -0.002
 0.046   0.008   0.025  -0.017  -0.050   0.007
-0.006  -0.001  -0.008   0.009   0.000  -0.064
```

The strain xx was repeated from a mesh of 7×5×4, which returned these values of ε∞ for its two senses:

```
9.296406 4.813196 5.228426 -0.051257 -0.244676 -0.134969
9.042795 4.766689 5.194469 -0.058474 -0.180441 -0.133448
```

Its largest entry is p₃₂ = 0.109. The tests of the frequencies move the ions' part by up to 0.0007, and an error of 4% in every Raman tensor, half of the largest change that the finer mesh made in a tensor's square, by up to 0.0083. That repeat moves its column by up to 0.0026. In quadrature, and rounded up, that is ±0.009. The cutoff and the size of the strains weren't tested.

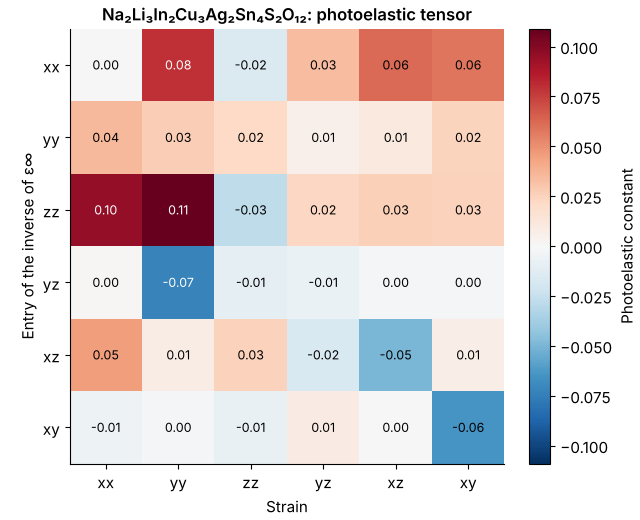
The photoelastic constants of polymorph F1 of Na2Li3In2Cu3Ag2Sn4S2O12, with the atoms free: the change of each entry of the inverse of ε∞ for each strain.

The same stresses and forces give the elastic constants in GPa, with the atoms free:

```
162.8   41.8   62.0  -10.8   -3.9   -4.2
 41.8  104.8   50.3    8.4   -3.3   -0.4
 62.0   50.3  146.4  -17.1    0.2    0.4
-10.8    8.4  -17.1   37.0   -1.2   -2.9
 -3.9   -3.3    0.2   -1.2   40.9   -7.6
 -4.2   -0.4    0.4   -2.9   -7.6   26.8
```

Their inverse gives the strains for a pressure of 1 GPa as -0.3328, -0.6590, -0.3279, -0.1108, -0.1055, -0.1001%. Through p, ε∞ then changes by 0.05297, 0.00982 and 0.02755 along x, y and z, and over 2n that is 0.00875, 0.00224 and 0.00604 in the index for each GPa.

Sound bends light in proportion to n⁶p²/ρv³. The density ρ is 5637 kg/m³, and the speed v of a compression along each axis, taken as √(C/ρ) with that axis's own constant, is 5374, 4311 and 5096 m/s. With the light's polarisation as rows and the sound's direction as columns, the figures in 10⁻¹⁵ s³/kg are:

```
 0.00  10.90   0.26
 0.16   0.18   0.07
 1.47   3.72   0.15
```

That leaves out the coupling to shear waves along an axis of low symmetry.

The error bars are numerical, and rounded up. They leave out the functional's own error, which is usually the larger, and all effects of temperature.

```
Our DFT code, r²SCAN+rVV10, the stress and forces of a strained cell: 30 atoms (P1 at rest), 7×5×5 k-points, 500 eV, 23 s (median of 12 runs) on one NVIDIA GB200 GPU
Our DFT code, r²SCAN, ε∞ of a strained cell: 30 atoms (P1 at rest), 5×3×3 k-points, 500 eV, 144 s (median of 12 runs) on one NVIDIA GB200 GPU
Our DFT code, r²SCAN, ε∞ of a strained cell, from a finer mesh: 30 atoms (P1 at rest), 7×5×4 k-points, 500 eV, 9.8 min (median of 2 runs) on one NVIDIA GB200 GPU
```
